# Piezoelectricity, polarisation and second harmonics: Al5N3P2O12, polymorph S1

The nominal charges in Al5N3P2O12 are Al +3, N +5, P -3 and O -2.

## Strained cells

The point group 1 has no inversion centre, so a strain can polarise the crystal. The relaxed cell was strained in each of the six ways, in both senses, with the atoms held at their fractional places. Each cell gave its polarisation as a Berry phase, its stress and its forces, in r²SCAN+rVV10 in our DFT code, on a mesh of 4×3×3 k-points. Shears are engineering strains, and a positive stress is a tension. The phases are along the cell's three vectors, in cycles, and only their changes mean anything. For each cell our DFT code printed the axis, the mesh, and the electronic, ionic and total phases, and returned the stress in GPa, as xx, yy, zz, yz, xz and xy, and the forces in eV/Å:

```
strain xx +1%
b1 4×3×3 -0.30488148 115.10920778 114.80432630
b2 4×3×3 -0.16787427 107.82801663 107.66014236
b3 4×3×3 0.02471531 107.01103256 107.03574788
stress 3.5860 0.8316 0.9130 0.0487 0.1525 0.2772
N1 -0.00831 -0.02673 0.02937
N2 1.03893 0.50057 0.29410
N3 -0.05122 0.13755 0.01606
N4 0.04803 -0.13754 -0.00911
N5 -1.04550 -0.50396 -0.29768
N6 0.00642 0.01966 -0.03797
O1 -0.31479 0.20651 -0.12659
O2 0.00394 0.05093 -0.00807
O3 0.05784 0.03825 -0.13246
O4 0.05280 0.04697 -0.00900
O5 0.07756 -0.02158 -0.04433
O6 -0.00097 0.07311 -0.04519
O7 0.34764 0.03207 -0.03588
O8 -0.01975 -0.01477 0.00071
O9 0.11342 -0.03398 -0.00980
O10 0.45175 0.08900 -0.13505
O11 0.11470 -0.00914 0.04384
O12 0.02445 -0.03613 -0.00724
O13 -0.02732 0.07178 -0.00935
O14 -0.03448 0.01236 -0.05787
O15 -0.01231 -0.06079 -0.04456
O16 -0.01312 -0.01711 0.03537
O17 -0.11633 0.00272 -0.01236
O18 -0.02350 -0.01881 -0.10744
O19 -0.38103 0.16260 -0.00021
O20 0.05119 -0.08882 0.02480
O21 -0.08222 0.02784 0.08535
O22 -0.07832 -0.07383 -0.02151
O23 -0.00033 -0.00658 0.00355
O24 0.03478 0.06177 -0.02751
Al1 -0.20528 -0.10544 -0.00552
Al2 -0.13596 0.04553 -0.09302
Al3 -0.11801 0.05555 -0.02669
Al4 -0.05432 0.10399 -0.01011
Al5 0.07352 0.07640 -0.11659
Al6 0.02262 0.06362 0.11404
Al7 0.06932 0.02185 -0.12942
Al8 -0.02337 -0.06328 0.15208
Al9 0.00064 0.10300 0.08175
Al10 -0.08282 -0.18952 0.06901
P1 -0.21892 -0.08994 0.28329
P2 0.41676 -0.14457 -0.04146
P3 0.28811 -0.11791 0.21139
P4 -0.24628 -0.24319 0.15734

strain xx -1%
b1 4×3×3 -0.30943573 115.10920778 114.79977204
b2 4×3×3 -0.17047194 107.82801663 107.65754470
b3 4×3×3 0.02786318 107.01103256 107.03889574
stress -3.7728 -0.8405 -0.9165 -0.0458 -0.1644 -0.2893
N1 0.00842 0.02774 -0.03121
N2 -1.09632 -0.53931 -0.31643
N3 0.05123 -0.13961 -0.01493
N4 -0.04648 0.13939 0.00861
N5 1.10221 0.54317 0.31898
N6 -0.00610 -0.01850 0.03535
O1 0.35385 -0.22305 0.14281
O2 -0.00483 -0.05507 0.00843
O3 -0.07389 -0.03847 0.13843
O4 -0.05969 -0.05074 0.01260
O5 -0.07865 0.01862 0.05027
O6 -0.00019 -0.07443 0.04528
O7 -0.38522 -0.03491 0.05083
O8 0.01866 0.01365 0.00208
O9 -0.12112 0.04177 0.01203
O10 -0.50078 -0.10387 0.14593
O11 -0.12488 0.01265 -0.04710
O12 -0.02663 0.03874 0.00110
O13 0.03440 -0.07619 0.01232
O14 0.03274 -0.01160 0.05244
O15 0.00766 0.06424 0.04611
O16 0.01259 0.01783 -0.03528
O17 0.12716 -0.00500 0.01230
O18 0.02417 0.01983 0.10823
O19 0.42584 -0.17912 0.00159
O20 -0.07048 0.09435 -0.02022
O21 0.09100 -0.02531 -0.09273
O22 0.08880 0.07779 0.01712
O23 0.00125 0.00703 -0.00183
O24 -0.03366 -0.06166 0.02583
Al1 0.22956 0.11557 0.00622
Al2 0.15742 -0.05592 0.09643
Al3 0.14815 -0.05896 0.02876
Al4 0.05398 -0.10945 0.01153
Al5 -0.08804 -0.07995 0.12068
Al6 -0.02130 -0.07245 -0.12253
Al7 -0.07609 -0.03088 0.14386
Al8 0.02655 0.07208 -0.16158
Al9 0.00389 -0.11374 -0.08769
Al10 0.09233 0.20938 -0.07235
P1 0.24435 0.10005 -0.29790
P2 -0.47651 0.15558 0.04482
P3 -0.33419 0.12544 -0.22645
P4 0.28887 0.26326 -0.17272

strain yy +1%
b1 4×3×3 -0.30392862 115.10920778 114.80527916
b2 4×3×3 -0.17508196 107.82801663 107.65293467
b3 4×3×3 0.02870773 107.01103256 107.03974029
stress 0.8359 3.2278 1.0011 -0.0187 0.0553 -0.0468
N1 -0.12480 -0.31115 0.44258
N2 0.25105 0.12975 0.06318
N3 -0.42569 1.34837 0.07876
N4 0.42909 -1.35385 -0.07252
N5 -0.24762 -0.11245 -0.07592
N6 0.12158 0.34044 -0.45199
O1 0.01976 0.05028 -0.02858
O2 -0.04704 -0.04806 -0.03865
O3 -0.04317 0.06303 -0.04374
O4 0.02644 0.11457 0.05856
O5 -0.01466 -0.09049 0.02504
O6 0.17956 0.41234 0.12945
O7 0.01257 0.03627 0.00818
O8 -0.03028 -0.06808 0.03824
O9 0.01146 0.01032 0.00862
O10 0.01278 0.02595 -0.04126
O11 -0.00099 -0.05493 -0.05359
O12 0.06315 -0.32839 0.18162
O13 -0.03166 0.00154 -0.02744
O14 -0.02660 -0.18245 0.13982
O15 0.08314 -0.12764 0.04401
O16 0.05361 -0.02419 0.01213
O17 -0.00190 0.03870 -0.02185
O18 0.04457 -0.04670 -0.04368
O19 -0.02040 0.05524 -0.02589
O20 -0.00089 -0.15963 0.02066
O21 0.16570 0.42978 0.11257
O22 0.03135 -0.07063 -0.11255
O23 -0.00828 -0.02903 -0.00351
O24 -0.02008 -0.60620 0.03067
Al1 0.03862 0.20886 -0.00150
Al2 -0.09173 -0.13738 0.01768
Al3 0.08787 -0.03306 0.04067
Al4 0.05683 -0.02070 0.02341
Al5 -0.08556 0.11564 0.04819
Al6 -0.06537 -0.09062 -0.02570
Al7 -0.02176 -0.09166 0.09934
Al8 -0.10477 0.27419 -0.08095
Al9 -0.00850 -0.08872 -0.01452
Al10 0.05850 -0.03089 0.02079
P1 0.00466 0.13279 0.05624
P2 -0.19688 -0.01845 -0.27963
P3 -0.20468 -0.15973 -0.15058
P4 0.07099 0.49704 -0.10633

strain yy -1%
b1 4×3×3 -0.31036112 115.10920778 114.79884665
b2 4×3×3 -0.16330903 107.82801663 107.66470760
b3 4×3×3 0.02389607 107.01103256 107.03492863
stress -0.8359 -3.3781 -1.0127 0.0234 -0.0592 0.0490
N1 0.12886 0.31360 -0.45821
N2 -0.25582 -0.13040 -0.06300
N3 0.46559 -1.44477 -0.08416
N4 -0.46794 1.45076 0.07903
N5 0.25072 0.11123 0.07656
N6 -0.12620 -0.34346 0.46375
O1 -0.01575 -0.04346 0.02904
O2 0.05410 0.06702 0.03853
O3 0.04993 -0.06486 0.04443
O4 -0.02347 -0.11186 -0.06026
O5 0.01549 0.08857 -0.02355
O6 -0.19976 -0.43744 -0.14375
O7 -0.01346 -0.03647 -0.00420
O8 0.03093 0.08754 -0.03719
O9 -0.01524 -0.00418 -0.00806
O10 -0.01769 -0.02958 0.03908
O11 0.00116 0.05503 0.05367
O12 -0.06883 0.35002 -0.20432
O13 0.02756 0.01121 0.03035
O14 0.02693 0.19106 -0.15587
O15 -0.08529 0.12701 -0.04755
O16 -0.06127 0.04328 -0.01367
O17 0.00007 -0.04362 0.01981
O18 -0.04178 0.04240 0.04279
O19 0.02718 -0.05250 0.02596
O20 0.00307 0.16938 -0.01481
O21 -0.18920 -0.46283 -0.12109
O22 -0.03590 0.07018 0.11742
O23 0.00916 0.03058 0.00478
O24 0.02576 0.67045 -0.03555
Al1 -0.04329 -0.24044 0.00565
Al2 0.09697 0.14529 -0.01621
Al3 -0.09355 0.04270 -0.03926
Al4 -0.06191 0.01650 -0.02484
Al5 0.09509 -0.12453 -0.05750
Al6 0.07233 0.09076 0.02660
Al7 0.02272 0.09026 -0.10339
Al8 0.11138 -0.30388 0.08595
Al9 0.01177 0.09239 0.01524
Al10 -0.06045 0.03080 -0.02020
P1 -0.00715 -0.14808 -0.05062
P2 0.21356 0.01884 0.30672
P3 0.22141 0.17894 0.16728
P4 -0.07780 -0.56348 0.11463

strain zz +1%
b1 4×3×3 -0.31092826 115.10920778 114.79827951
b2 4×3×3 -0.16653797 107.82801663 107.66147866
b3 4×3×3 0.02361628 107.01103256 107.03464884
stress 0.9128 0.9973 2.9701 -0.0788 -0.0858 -0.0487
N1 -0.17519 -0.57530 0.70472
N2 0.08434 0.03444 0.03220
N3 0.00293 -0.00040 -0.00228
N4 -0.00324 0.00188 -0.00479
N5 -0.08322 -0.04738 -0.01751
N6 0.19010 0.58615 -0.73312
O1 -0.06705 0.03972 -0.04034
O2 0.02153 0.07543 -0.04243
O3 -0.15682 0.07557 -0.28962
O4 -0.04775 0.08036 0.30160
O5 0.12986 -0.19018 -0.36501
O6 -0.07050 0.05096 -0.05032
O7 -0.05991 -0.00525 0.11132
O8 -0.02011 0.04317 0.05760
O9 -0.03547 0.10225 0.03489
O10 -0.00969 -0.04107 -0.08793
O11 0.03792 -0.02379 -0.02182
O12 -0.04141 -0.10697 -0.04983
O13 0.02900 0.00907 0.08153
O14 -0.09788 -0.14364 0.16621
O15 -0.04596 -0.02560 -0.01123
O16 -0.04191 0.10197 0.00458
O17 -0.04376 -0.04606 -0.02272
O18 -0.09369 0.03289 -0.20367
O19 0.01074 0.00460 0.00774
O20 -0.06719 0.09775 0.15852
O21 -0.01231 0.03152 0.05545
O22 0.12016 -0.13100 -0.28229
O23 0.00713 0.00440 0.00820
O24 0.05397 -0.00343 -0.05507
Al1 0.15907 -0.13610 0.03994
Al2 0.16864 -0.02625 0.05073
Al3 0.12923 0.07496 0.03819
Al4 -0.02960 -0.10767 0.01632
Al5 -0.08359 -0.08889 -0.02324
Al6 0.10125 -0.01159 -0.06617
Al7 -0.04620 -0.05197 0.11060
Al8 0.04330 -0.10566 -0.03510
Al9 0.00902 -0.08880 -0.05041
Al10 0.12301 0.20620 -0.02772
P1 0.02309 0.03382 0.34904
P2 -0.22345 0.15949 0.26708
P3 -0.11749 0.29408 -0.05251
P4 0.22906 -0.18365 -0.06133

strain zz -1%
b1 4×3×3 -0.30352514 115.10920778 114.80568264
b2 4×3×3 -0.17173727 107.82801663 107.65627936
b3 4×3×3 0.02899427 107.01103256 107.04002683
stress -0.9168 -1.0167 -3.0936 0.0892 0.0937 0.0534
N1 0.18506 0.60877 -0.73159
N2 -0.08676 -0.03451 -0.03222
N3 -0.00260 -0.00142 0.00462
N4 0.00428 -0.00024 0.00496
N5 0.08408 0.04900 0.01573
N6 -0.20172 -0.61923 0.75662
O1 0.07422 -0.03585 0.04098
O2 -0.02383 -0.07973 0.04416
O3 0.17328 -0.08002 0.30177
O4 0.05576 -0.09128 -0.32799
O5 -0.14463 0.20462 0.40322
O6 0.07160 -0.05231 0.04911
O7 0.06888 0.00740 -0.11755
O8 0.02284 -0.05787 -0.06556
O9 0.04069 -0.11166 -0.03319
O10 0.00677 0.03947 0.08581
O11 -0.03382 0.02422 0.02456
O12 0.04704 0.11033 0.06154
O13 -0.03255 -0.00901 -0.08847
O14 0.10595 0.15371 -0.17722
O15 0.05435 0.02333 0.00304
O16 0.04623 -0.11115 -0.00333
O17 0.04466 0.05126 0.02466
O18 0.10970 -0.04017 0.21494
O19 -0.00358 -0.00097 -0.00775
O20 0.06988 -0.10747 -0.15972
O21 0.00710 -0.03368 -0.05414
O22 -0.13703 0.14012 0.30184
O23 -0.00744 -0.00458 -0.00691
O24 -0.05336 0.00496 0.05369
Al1 -0.17590 0.14790 -0.04031
Al2 -0.18632 0.02871 -0.06443
Al3 -0.13539 -0.08071 -0.03028
Al4 0.03188 0.12414 -0.01974
Al5 0.08699 0.10229 0.01479
Al6 -0.10888 0.01190 0.07362
Al7 0.04921 0.05193 -0.11913
Al8 -0.05200 0.11778 0.04897
Al9 -0.01048 0.09783 0.05426
Al10 -0.12871 -0.22510 0.02928
P1 -0.03596 -0.02651 -0.35760
P2 0.24062 -0.17426 -0.30358
P3 0.12643 -0.32072 0.05406
P4 -0.24658 0.19875 0.07447

strain yz +2%
b1 4×3×3 -0.30714068 115.10920778 114.80206710
b2 4×3×3 -0.16903999 107.82801663 107.65897664
b3 4×3×3 0.02697219 107.01103256 107.03800475
stress 0.0963 -0.0772 -0.2145 2.5230 -0.0681 0.0940
N1 0.33738 0.93357 -1.22079
N2 0.30233 0.12301 0.06638
N3 -0.04966 0.17579 0.00558
N4 0.06038 -0.16368 -0.00161
N5 -0.28845 -0.15355 -0.09938
N6 -0.31015 -0.93968 1.23234
O1 -0.00106 -0.05888 0.10325
O2 -0.05162 -0.13489 0.15836
O3 0.16761 -0.18513 0.16609
O4 -0.07452 0.19753 0.23674
O5 0.08753 0.01955 -0.46075
O6 0.15020 0.25866 0.25863
O7 -0.03261 -0.01522 0.01195
O8 -0.00351 0.03451 0.12027
O9 -0.12852 0.01025 0.29483
O10 -0.13456 -0.11372 -0.07001
O11 -0.02997 -0.05413 -0.03679
O12 -0.09697 0.41620 -0.31614
O13 0.06894 -0.02274 0.04104
O14 0.06094 0.36853 -0.36685
O15 -0.00826 0.08507 -0.07916
O16 -0.02528 0.02217 0.22720
O17 -0.02608 0.01410 -0.06212
O18 0.07688 -0.10352 0.06518
O19 -0.01059 -0.03525 0.04993
O20 -0.10674 0.09501 0.16747
O21 0.13932 0.29056 0.13298
O22 0.17207 -0.25145 -0.31222
O23 -0.00839 -0.00378 -0.01059
O24 -0.05131 0.01770 -0.07824
Al1 -0.00300 0.01390 -0.31310
Al2 -0.14149 0.02477 -0.12417
Al3 0.23212 0.08690 0.17901
Al4 0.09796 0.02050 -0.26006
Al5 -0.24798 0.04984 -0.14485
Al6 0.15837 -0.00756 -0.08479
Al7 -0.05158 0.15395 -0.14321
Al8 -0.01236 -0.08432 -0.17422
Al9 0.27904 -0.05251 -0.19691
Al10 0.01557 -0.02232 0.43246
P1 -0.02957 0.20543 0.03515
P2 -0.11346 -0.64617 0.31102
P3 -0.26718 -0.39066 0.63479
P4 -0.10183 -0.17833 -0.37462

strain yz -2%
b1 4×3×3 -0.30736977 115.10920778 114.80183801
b2 4×3×3 -0.16924240 107.82801663 107.65877423
b3 4×3×3 0.02556475 107.01103256 107.03659731
stress -0.0928 0.0070 0.1216 -2.5132 0.0677 -0.0967
N1 -0.30647 -0.87549 1.13323
N2 -0.30832 -0.12350 -0.06570
N3 0.04576 -0.16463 0.00015
N4 -0.05583 0.15278 -0.00387
N5 0.29300 0.15510 0.09533
N6 0.28225 0.87918 -1.14431
O1 0.01022 0.06289 -0.10013
O2 0.04623 0.11590 -0.15070
O3 -0.15295 0.18071 -0.16083
O4 0.08219 -0.20694 -0.25342
O5 -0.08433 -0.00460 0.45535
O6 -0.16316 -0.27492 -0.27098
O7 0.03236 0.01332 -0.01037
O8 0.00356 -0.04441 -0.11658
O9 0.13335 -0.02148 -0.28343
O10 0.13671 0.11235 0.07025
O11 0.03498 0.05303 0.03488
O12 0.08653 -0.37392 0.28538
O13 -0.07364 0.01972 -0.04872
O14 -0.05554 -0.33313 0.32302
O15 0.00876 -0.08134 0.07355
O16 0.03087 -0.04916 -0.22214
O17 0.02395 0.00243 0.06736
O18 -0.06983 0.09623 -0.06451
O19 0.01881 0.03804 -0.05132
O20 0.11731 -0.10432 -0.17666
O21 -0.14783 -0.30584 -0.13773
O22 -0.18913 0.26501 0.33511
O23 0.00891 0.00420 0.01189
O24 0.04554 -0.01834 0.08020
Al1 -0.00951 -0.00916 0.30914
Al2 0.14010 -0.02658 0.11676
Al3 -0.24559 -0.08830 -0.19038
Al4 -0.10154 0.00322 0.26564
Al5 0.26025 -0.03955 0.14225
Al6 -0.16240 0.01854 0.10489
Al7 0.05601 -0.14365 0.12070
Al8 0.00952 0.09296 0.18458
Al9 -0.28411 0.07395 0.20171
Al10 -0.02654 -0.00293 -0.42851
P1 0.02728 -0.20856 -0.03233
P2 0.13481 0.61629 -0.27977
P3 0.28043 0.35093 -0.60528
P4 0.08702 0.19398 0.38630

strain xz +2%
b1 4×3×3 -0.31534201 115.10920778 114.79386576
b2 4×3×3 -0.16830976 107.82801663 107.65970687
b3 4×3×3 0.02087217 107.01103256 107.03190473
stress 0.2931 0.1159 -0.2025 -0.0677 2.3277 0.1203
N1 0.02687 0.33413 -0.36180
N2 0.59607 0.30315 0.17395
N3 0.03293 -0.04111 0.00548
N4 -0.01687 0.05310 -0.00600
N5 -0.60284 -0.28890 -0.16816
N6 -0.04188 -0.30915 0.38915
O1 -0.29953 0.03760 -0.17724
O2 -0.03001 -0.07010 0.05107
O3 -0.38635 0.15193 -0.33802
O4 0.10718 -0.09267 -0.11191
O5 -0.16913 0.09098 0.34485
O6 -0.07132 0.12706 -0.08921
O7 -0.09384 -0.02844 -0.08707
O8 -0.01263 -0.03069 -0.05222
O9 -0.01484 -0.09642 -0.05521
O10 -0.33157 -0.13140 0.03181
O11 0.09412 -0.01894 0.06526
O12 0.01984 -0.06802 -0.11190
O13 -0.02341 0.09301 0.06250
O14 -0.02265 0.07584 -0.22879
O15 -0.05276 -0.01043 -0.12410
O16 0.06690 -0.05905 -0.10289
O17 -0.01895 -0.02481 -0.11261
O18 -0.23836 0.08802 -0.21628
O19 0.01000 0.00467 -0.06990
O20 0.12336 -0.10802 -0.13257
O21 0.25128 0.13288 0.01660
O22 -0.13931 0.15097 0.27431
O23 -0.00205 -0.01151 0.01590
O24 -0.03509 -0.05139 0.10396
Al1 -0.02552 -0.02049 0.32956
Al2 -0.21119 -0.14686 0.36619
Al3 -0.07493 0.25179 0.23545
Al4 -0.05841 0.08330 -0.04572
Al5 -0.21251 -0.23780 -0.16699
Al6 0.24131 0.16242 0.20790
Al7 -0.27320 -0.02868 -0.04910
Al8 0.31418 0.00370 0.05764
Al9 0.14218 0.28268 0.04377
Al10 0.14941 -0.01868 0.22628
P1 0.66540 -0.00360 0.03960
P2 -0.07346 -0.13788 -0.46689
P3 0.41067 -0.30430 -0.27931
P4 0.28092 -0.08791 0.51268

strain xz -2%
b1 4×3×3 -0.29908648 115.10920778 114.81012129
b2 4×3×3 -0.17000620 107.82801663 107.65801043
b3 4×3×3 0.03182978 107.01103256 107.04286235
stress -0.3402 -0.1131 0.1559 0.0686 -2.3237 -0.1170
N1 -0.03450 -0.32684 0.35603
N2 -0.61342 -0.31219 -0.16674
N3 -0.03218 0.03974 -0.00370
N4 0.01751 -0.05227 0.00623
N5 0.61833 0.29859 0.16055
N6 0.04947 0.30338 -0.38491
O1 0.32478 -0.04027 0.18129
O2 0.02462 0.06056 -0.04505
O3 0.41852 -0.17135 0.37098
O4 -0.10467 0.08296 0.10434
O5 0.15914 -0.08694 -0.31925
O6 0.08769 -0.12859 0.10427
O7 0.08117 0.03112 0.07860
O8 0.01156 0.02609 0.05549
O9 0.02086 0.09024 0.04215
O10 0.33231 0.13699 -0.02646
O11 -0.10003 0.02088 -0.06643
O12 -0.02306 0.07191 0.11339
O13 0.01888 -0.09338 -0.06681
O14 0.02390 -0.07707 0.22991
O15 0.07789 0.00210 0.14001
O16 -0.06558 0.05799 0.09655
O17 0.03325 0.02741 0.11264
O18 0.26703 -0.09927 0.24898
O19 -0.00451 -0.00415 0.06471
O20 -0.11737 0.09765 0.12363
O21 -0.25264 -0.13446 -0.01485
O22 0.13729 -0.13587 -0.25674
O23 0.00113 0.01222 -0.01679
O24 0.03466 0.04869 -0.10061
Al1 0.00991 0.03265 -0.32161
Al2 0.19385 0.14205 -0.34414
Al3 0.05445 -0.26233 -0.24352
Al4 0.05564 -0.08042 0.04505
Al5 0.22025 0.25237 0.17796
Al6 -0.26112 -0.16663 -0.22563
Al7 0.26422 0.02716 0.06643
Al8 -0.32302 0.00593 -0.08630
Al9 -0.14925 -0.27400 -0.05315
Al10 -0.15756 0.01455 -0.23165
P1 -0.66154 0.02395 -0.07883
P2 0.08324 0.13872 0.44865
P3 -0.40646 0.29115 0.25388
P4 -0.31465 0.10900 -0.52854

strain xy +2%
b1 4×3×3 -0.30497372 115.10920778 114.80423406
b2 4×3×3 -0.16636971 107.82801663 107.66164693
b3 4×3×3 0.02629408 107.01103256 107.03732664
stress 0.5345 -0.1167 -0.0988 0.0954 0.1117 2.1755
N1 -0.03293 -0.24443 0.32418
N2 1.00496 0.50389 0.29872
N3 0.27031 -0.90304 -0.04654
N4 -0.26911 0.91315 0.05589
N5 -1.01215 -0.49364 -0.28286
N6 0.01816 0.25165 -0.30070
O1 0.48626 0.00869 0.05012
O2 0.11004 -0.12302 -0.06124
O3 0.15633 -0.15166 0.18201
O4 0.17513 0.01381 -0.12469
O5 -0.10078 0.00287 0.11519
O6 0.22862 0.34532 0.12493
O7 0.10284 0.03585 -0.04588
O8 -0.07426 -0.09488 -0.00972
O9 -0.06190 0.10111 -0.11145
O10 0.16958 0.10956 -0.11298
O11 -0.05170 0.03206 -0.02972
O12 -0.14495 0.13973 -0.13470
O13 0.16444 -0.01029 0.10917
O14 -0.06016 -0.04745 0.05023
O15 -0.17460 0.13671 -0.02738
O16 -0.01230 0.08894 -0.07397
O17 0.03226 0.00270 -0.05214
O18 -0.06342 0.09113 0.09455
O19 0.39489 -0.08977 -0.01631
O20 -0.20449 -0.01111 -0.09606
O21 0.18129 0.33029 0.10721
O22 -0.26009 0.08578 0.17755
O23 -0.01797 -0.00638 0.00842
O24 -0.01437 0.01805 -0.04863
Al1 -0.23137 0.05311 0.01344
Al2 0.05235 -0.15938 -0.09691
Al3 0.10572 0.19024 0.23998
Al4 0.24755 0.06010 0.07876
Al5 0.15044 -0.19064 -0.27432
Al6 0.13777 -0.15706 0.18154
Al7 0.02138 -0.01572 -0.01098
Al8 -0.11097 -0.18949 0.05131
Al9 0.24163 0.02509 0.27438
Al10 -0.39781 0.09123 -0.03329
P1 -0.16016 0.00117 -0.03373
P2 -0.28637 -0.41433 -0.09433
P3 -0.21319 -0.45218 -0.30317
P4 -0.49691 0.12222 -0.11589

strain xy -2%
b1 4×3×3 -0.30936641 115.10920778 114.79984136
b2 4×3×3 -0.17211685 107.82801663 107.65589979
b3 4×3×3 0.02632412 107.01103256 107.03735668
stress -0.5980 0.0749 0.1049 -0.0954 -0.1256 -2.1846
N1 0.02946 0.24357 -0.32917
N2 -1.06971 -0.51700 -0.31880
N3 -0.27481 0.86618 0.04470
N4 0.27447 -0.87636 -0.05426
N5 1.07502 0.50793 0.30324
N6 -0.01422 -0.25017 0.30134
O1 -0.49344 -0.01294 -0.04435
O2 -0.10845 0.10448 0.06296
O3 -0.14833 0.14965 -0.17485
O4 -0.17861 -0.01463 0.12863
O5 0.09960 -0.00693 -0.11281
O6 -0.24825 -0.37473 -0.14449
O7 -0.10401 -0.03716 0.05299
O8 0.07500 0.09984 0.00913
O9 0.04520 -0.08557 0.11170
O10 -0.18072 -0.11371 0.12013
O11 0.04480 -0.02223 0.03301
O12 0.14016 -0.13353 0.12321
O13 -0.15573 0.00886 -0.10519
O14 0.05639 0.04912 -0.05751
O15 0.15536 -0.13076 0.02572
O16 0.01451 -0.08267 0.07020
O17 -0.03577 -0.02379 0.04810
O18 0.04933 -0.08262 -0.09629
O19 -0.38968 0.08965 0.02199
O20 0.20032 0.02338 0.09775
O21 -0.19073 -0.36135 -0.12089
O22 0.25286 -0.08659 -0.16675
O23 0.01920 0.00845 -0.00663
O24 0.01130 -0.02194 0.04841
Al1 0.23917 -0.05184 -0.01074
Al2 -0.03735 0.16298 0.09907
Al3 -0.11845 -0.18035 -0.24500
Al4 -0.24484 -0.07587 -0.07985
Al5 -0.14949 0.17780 0.27911
Al6 -0.11079 0.14923 -0.18734
Al7 -0.00792 0.00600 0.01678
Al8 0.11488 0.19104 -0.05488
Al9 -0.23069 -0.02899 -0.27939
Al10 0.39955 -0.06698 0.02775
P1 0.15611 0.00169 0.03897
P2 0.29924 0.43916 0.11293
P3 0.23008 0.48066 0.30342
P4 0.50999 -0.12094 0.10801
```

A change of one cycle is a polarisation of one electron's charge times that vector over the volume. For the strain yy the phases change by 0.00643, -0.01177, 0.00481 over 2%. Multiplying by the unstrained vectors, dividing by 551.80 Å³ and by the strain, and taking 1 e/Å² as 16.022 C/m² gives 0.042, -0.140, 0.061 C/m² along x, y and z. Here and below a 3×6 matrix has the polarisation along x, y and z as rows and the strains xx, yy, zz, yz, xz and xy as columns. With the atoms held, and averaged over the symmetry, the piezoelectric tensor e in C/m² is:

```
 0.046   0.042  -0.081   0.005  -0.107   0.035
 0.029  -0.140   0.059   0.002   0.005   0.035
-0.040   0.061  -0.068   0.009  -0.070   0.000
```

Real atoms don't stay put. The strain's forces on them, Λ, shift them by Φ⁻¹Λ, where Φ is the force constants, and the Born charges turn those shifts into a polarisation. The shifts, in Å for a strain of 1, are the following for one atom of each site, along x, y and z:

| Site | xx | yy | zz | yz | xz | xy |
| --- | --- | --- | --- | --- | --- | --- |
| N1 | 0.66 0.38 -0.04 | -0.40 1.80 -0.55 | 0.68 1.34 -1.91 | 1.58 -0.70 0.64 | -1.49 0.84 1.00 | 0.70 0.12 0.55 |
| N2 | -0.53 1.45 0.04 | 0.87 3.62 1.34 | 0.23 2.61 2.23 | -1.22 -2.14 -2.91 | 1.59 1.64 1.79 | 0.84 0.38 1.78 |
| N3 | 0.03 0.34 0.83 | -0.62 1.73 -0.45 | -0.23 1.43 -1.32 | 1.28 0.39 -0.30 | 0.75 1.09 0.23 | -0.44 0.85 0.37 |
| N4 | 0.52 0.50 -1.10 | -1.45 0.41 -0.08 | -1.10 1.22 -2.43 | 0.24 -0.08 1.06 | 0.04 0.95 -0.92 | 0.08 1.36 0.19 |
| N5 | -0.95 0.86 -0.81 | 1.38 2.11 1.36 | 0.80 1.88 1.20 | -1.64 -1.73 -2.55 | 1.53 1.21 1.76 | 0.70 0.49 0.43 |
| N6 | -0.86 2.59 1.26 | -1.96 5.03 1.08 | -1.49 6.74 0.93 | 0.41 -1.94 0.02 | 0.50 -0.45 0.73 | -1.23 -0.38 -0.50 |
| O1 | -2.66 3.24 0.67 | -1.98 1.52 0.72 | -1.86 3.79 0.65 | -0.21 -0.40 1.49 | 0.20 -0.30 -2.20 | 0.63 -0.38 -0.18 |
| O2 | 1.13 0.31 -0.15 | 0.87 -0.37 -0.32 | 1.37 -0.17 -0.70 | 0.39 0.00 0.38 | -1.30 0.32 0.32 | 1.33 0.11 0.74 |
| O3 | 2.00 -0.18 -0.99 | 1.01 0.95 -0.85 | 1.62 0.25 -2.03 | 0.89 -2.03 -0.56 | -1.17 0.16 0.39 | 0.10 -1.10 0.08 |
| O4 | 1.36 0.38 -0.23 | 1.15 1.38 -0.36 | 1.56 -1.40 0.49 | 0.19 0.40 -0.43 | 0.72 -0.22 0.42 | 0.48 0.11 -0.25 |
| O5 | 1.60 -2.24 0.19 | 0.74 -1.64 1.17 | 1.88 -2.69 -0.29 | -0.62 -0.03 -0.54 | -0.47 0.24 0.26 | -1.03 0.21 -0.31 |
| O6 | 1.10 -0.16 -1.29 | -0.19 1.46 0.30 | -0.61 -0.77 -0.11 | -0.05 -0.27 0.72 | -1.19 0.22 0.08 | 1.15 0.06 -0.39 |
| O7 | 2.23 -1.90 3.02 | 1.27 0.08 1.82 | 0.31 -1.34 2.94 | -0.43 0.89 -0.78 | 1.29 -0.74 -0.42 | -0.74 -0.16 -0.87 |
| O8 | -0.68 -1.02 0.32 | 0.14 -0.16 0.71 | -0.69 -0.96 1.15 | -0.10 1.21 0.41 | 0.52 0.01 -0.49 | -0.74 -0.76 -0.38 |
| O9 | 0.71 -0.13 0.20 | 0.02 -0.67 -0.09 | 0.15 -0.36 -0.39 | 0.11 0.08 0.70 | -0.55 -0.03 -0.04 | 0.39 0.17 0.03 |
| O10 | 2.79 -0.41 -0.56 | 0.71 0.01 -1.64 | 1.27 -0.88 -1.62 | 0.52 -1.70 -0.23 | -0.59 -0.48 0.51 | 0.35 1.44 -0.56 |
| O11 | 0.31 -1.03 0.07 | 0.20 -2.43 0.41 | 0.94 0.39 -0.21 | -0.89 0.47 0.21 | -0.11 -0.52 0.56 | -0.76 0.30 0.03 |
| O12 | -2.75 0.23 0.50 | -2.08 -0.27 1.14 | -3.59 -0.83 1.23 | 0.50 -0.50 -1.23 | -0.20 -0.43 -0.46 | -2.30 0.16 -0.41 |
| O13 | -1.51 -1.60 0.48 | -1.83 -2.39 1.53 | -1.79 -1.92 2.76 | -0.39 0.94 0.59 | 0.11 -0.19 -0.09 | 0.37 0.28 -0.51 |
| O14 | -3.33 -0.54 -0.60 | -0.43 -1.10 -1.58 | -2.28 -0.64 -1.22 | 0.59 1.05 0.83 | -0.54 -0.25 -0.92 | -0.80 -1.24 -0.18 |
| O15 | 1.33 -0.46 -0.59 | 1.61 -1.98 -0.79 | 1.32 -0.47 -0.27 | 0.85 0.46 -0.49 | 0.25 0.42 0.00 | -0.10 0.21 0.56 |
| O16 | 0.44 -0.25 0.55 | 1.80 -0.08 1.22 | 1.24 -0.98 0.28 | 0.02 0.79 0.70 | 0.31 -0.33 0.03 | 0.15 -0.41 -0.29 |
| O17 | -1.54 0.08 -0.38 | 0.11 -1.61 -0.15 | -0.21 -1.43 0.69 | -0.60 0.57 -0.57 | -0.16 -0.31 -0.57 | -0.08 -0.41 -0.68 |
| O18 | 1.55 -0.58 -0.62 | 1.99 -1.14 -2.03 | 0.74 -0.25 0.22 | -0.54 0.04 0.41 | 0.94 1.23 -0.19 | -1.19 0.35 1.18 |
| O19 | -0.86 2.55 -2.98 | -0.25 2.25 -1.33 | -0.35 0.77 -3.25 | 0.03 -0.55 1.06 | -0.80 -0.69 -0.79 | -0.06 1.45 -0.44 |
| O20 | 0.17 0.22 0.14 | 0.77 -2.85 -0.02 | 0.44 -0.76 0.08 | -0.33 0.32 -0.66 | 0.54 -0.19 0.26 | -0.67 0.18 -0.31 |
| O21 | -0.77 -0.07 2.08 | -1.59 1.84 0.65 | -1.11 0.66 2.71 | -0.39 0.95 0.56 | 0.55 -0.73 -0.95 | 1.08 -1.02 0.63 |
| O22 | -2.86 0.80 -0.35 | -2.76 2.26 -2.39 | -3.04 3.62 -2.82 | 0.07 -0.58 0.78 | 0.16 -1.09 -0.34 | -0.35 -0.66 -0.07 |
| O23 | 1.04 -0.01 -1.16 | 0.68 -0.89 0.01 | 0.83 -0.19 0.20 | -0.06 1.18 -0.08 | -0.78 0.24 0.10 | 0.56 0.37 -0.22 |
| O24 | 1.30 0.01 0.67 | 0.21 -0.71 -0.06 | 0.51 -0.78 -2.05 | 0.07 -0.94 0.28 | -0.68 -0.13 0.46 | 1.07 0.06 0.39 |
| Al1 | -1.03 0.24 -1.10 | 0.09 1.06 -0.68 | 0.33 -0.37 -1.16 | -0.06 -0.02 0.14 | -0.96 0.21 0.21 | -0.09 0.34 -0.04 |
| Al2 | -1.31 -0.55 0.03 | -0.15 -3.59 0.07 | 0.08 -1.51 1.41 | -0.43 0.21 -0.89 | 0.25 -0.81 -0.23 | -0.62 -1.06 -1.03 |
| Al3 | 0.87 0.15 -0.94 | 1.16 -0.72 -0.36 | 1.92 0.19 -0.53 | 1.24 0.26 0.11 | -1.08 0.83 0.51 | 0.39 0.37 0.57 |
| Al4 | 0.47 -0.08 -0.12 | 0.63 -1.78 -0.46 | 0.40 -0.82 0.24 | -0.23 0.20 -0.22 | 0.18 0.18 0.16 | -0.20 0.30 0.23 |
| Al5 | -0.11 -0.65 0.07 | -0.77 -0.41 0.61 | -0.88 -1.04 1.68 | -0.86 1.33 -0.12 | -0.03 -0.43 -0.57 | 0.72 -0.20 -0.49 |
| Al6 | 0.26 0.18 0.45 | -0.41 -0.82 0.84 | 0.67 -0.62 -0.69 | 0.10 -0.14 0.52 | -0.32 0.00 0.17 | 0.71 -0.52 0.21 |
| Al7 | -1.42 -0.76 -0.08 | -0.91 -1.93 0.67 | -0.81 -1.33 1.09 | -0.36 0.89 -0.04 | -0.25 -0.66 -0.23 | -0.39 -0.50 -0.33 |
| Al8 | 0.82 -0.34 0.38 | 0.67 0.79 0.22 | 1.18 -1.22 0.40 | 0.30 0.70 -0.04 | 1.06 -0.20 0.02 | 0.14 -0.84 -0.04 |
| Al9 | 1.60 0.71 0.84 | 1.28 -1.82 -0.75 | 1.02 -0.98 -0.54 | 0.45 -0.31 -0.63 | -0.02 0.26 0.31 | 0.74 0.28 0.97 |
| Al10 | -0.80 -1.52 0.50 | -0.56 -1.65 0.50 | 0.22 0.51 0.59 | -0.78 0.67 0.85 | 0.27 -0.08 0.41 | -0.56 0.54 -0.05 |
| P1 | -0.03 -1.33 1.18 | 0.36 0.88 -0.03 | -0.44 -0.91 2.14 | -0.04 1.55 0.10 | 1.85 0.27 -0.30 | -0.40 -0.38 0.13 |
| P2 | 0.00 -0.02 -0.69 | -0.48 0.46 0.36 | -0.62 -0.85 -0.25 | -0.01 -0.47 0.06 | -0.74 -0.19 -0.22 | -0.52 0.37 -0.28 |
| P3 | -1.93 0.82 0.56 | -1.69 1.00 -0.76 | -1.94 1.90 -0.23 | -0.03 0.19 0.99 | 0.24 -0.67 -1.13 | 0.13 -0.94 0.02 |
| P4 | 1.66 -0.22 -0.23 | 0.79 0.37 -0.97 | 1.32 -0.80 -1.29 | 0.46 -1.18 -0.30 | -0.40 -0.18 0.39 | 0.44 0.08 -0.25 |

They add this to e, in C/m²:

```
-0.144  -0.188   0.249   0.017   0.124  -0.010
-0.118  -0.272  -0.263   0.031   0.002  -0.163
 0.100  -0.039   0.220  -0.107   0.158   0.033
```

So the whole tensor is:

```
-0.098  -0.146   0.168   0.022   0.017   0.025
-0.089  -0.413  -0.204   0.033   0.007  -0.128
 0.060   0.022   0.151  -0.098   0.088   0.032
```

Its largest entry has a size of 0.41 ± 0.02 C/m². Worked out again, it changes by 0.013 with every frequency raised by 0.01%, as the tests moved the first frozen mode, with its noise added in quadrature; by 0.001 with the Born charges raised by the program's estimate of their error. In quadrature those give 0.013. With the field's response in HSE06 instead it is 0.41 C/m², which the error bar leaves out.

The same shifts lower the elastic constants by ΛᵀΦ⁻¹Λ/V, from a mean of 333.8 GPa for C₁₁, C₂₂ and C₃₃ with the atoms held to 123.5. At zero field, in GPa, they are:

```
163.7   41.8   45.3    1.3   10.3   12.8
 41.8   97.4   35.7   -0.7    7.7    3.3
 45.3   35.7  109.5    2.2    8.3   -0.5
  1.3   -0.7    2.2   39.3    4.8    2.6
 10.3    7.7    8.3    4.8   37.5   -0.5
 12.8    3.3   -0.5    2.6   -0.5   32.9
```

The response to a stress is d = e C⁻¹, in pC/N:

```
-0.90  -2.14   2.56   0.25   0.55   1.35
 1.07  -4.25  -1.02   0.94   0.81  -3.95
-0.15  -0.52   1.48  -2.99   2.58   1.39
```

Over all directions, the largest longitudinal coefficient, the charge on two faces for a force across them, is 5.2 ± 0.2 pC/N, along (-0.30, -0.95, 0.11). Worked out again, it changes by 0.19 with every frequency raised by 0.01%, as the tests moved the first frozen mode, with its noise added in quadrature; by 0.01 with the Born charges raised by the program's estimate of their error. In quadrature those give 0.19. With the field's response in HSE06 instead it is 5.2 pC/N, which the error bar leaves out. The strained cells' mesh, cutoff and step weren't tested, and aren't in these error bars. In Kelvin's form, which doubles the shear constants, the lowest eigenvalue of the elastic constants is 56.6 GPa.

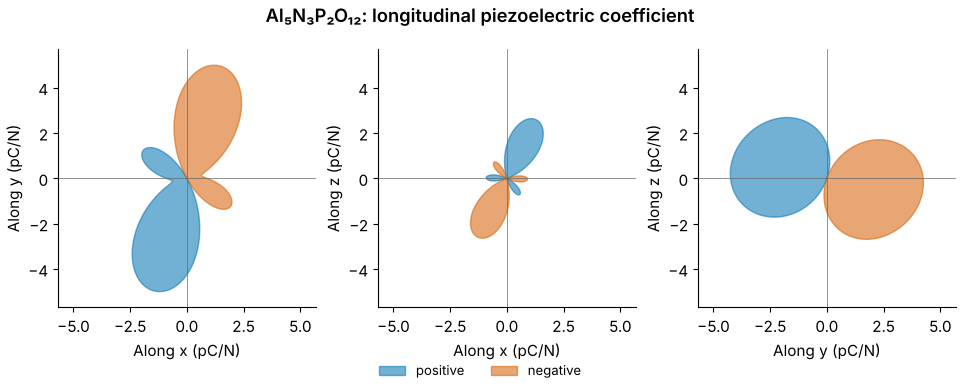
The longitudinal piezoelectric coefficient of polymorph S1 of Al5N3P2O12 in the three Cartesian planes. The distance from the centre is its size along that direction, and the colour its sign. A plane that looks empty has almost none.

## Polarisation

The point group 1 is polar. A polarisation has a meaning only against a non-polar reference, and the nearest centrosymmetric arrangement that was found in this cell needs an atom to move by 2.12 Å, so none is given.

## Second harmonics

Third-order perturbation theory in r²SCAN gives the electrons' static second-order susceptibility, half of which is the second-harmonic tensor. In pm/V, with the harmonic's polarisation as rows and the pump's pairs xx, yy, zz, yz, xz and xy as columns, it returned the susceptibility:

```
 0.5447   0.2131   0.4037  -0.0007   0.7033  -0.1322
-0.1322   0.5016   0.6706  -0.2451  -0.0007   0.2131
 0.7033  -0.2451   0.4076   0.6706   0.4037  -0.0007
```

Halved and averaged over the symmetry, that is:

```
 0.272   0.107   0.202   0.000   0.352  -0.066
-0.066   0.251   0.335  -0.123   0.000   0.107
 0.352  -0.123   0.204   0.335   0.202   0.000
```

The largest static second-harmonic coefficient is d₁₅ = 0.3517 ± 0.0005 pm/V, and the root mean square for a powder is 0.425. That error bar is the program's own estimate, and leaves out the cutoff and the relaxation's tolerance, which can matter more. These are the limits at long wavelength. The indices' dispersion, which decides whether the phases can be matched, isn't included.

The error bars are numerical, and rounded up. They leave out the functional's own error, which is usually the larger, and all effects of temperature.

These are this log's own runs. The modes and the unstrained crystal's tensors are from those of the earlier logs, whose wall times name their builds.

```
Our DFT code, r²SCAN+rVV10, the stress and forces of a strained cell: 44 atoms (P1 at rest), 4×3×3 k-points, 500 eV, 13 s (median of 12 runs) on one NVIDIA H100 GPU
```

## Limits

All values are at 0 K, for a single domain.
